# Work function: Sr3Y13Al4, polymorph F1

The slabs' levels are VASP's, in r²SCAN+rVV10.

Sr3Y13Al4 is treated as an alloy, with no charges.

## Set-up

The slabs are cut from F1-1, the ordering of polymorph F1 that stands for the most weight at 300 K, 95%. The slabs are those of the surface energies, with the same indices.

As it is calculated here, without spin or U, the crystal is a metal, so it has a work function and no band edges. That is the energy from the Fermi level to the vacuum just outside a face.

## The (001) face

The slab has 40 atoms in 1 repeat of the crystal, and as cut is 26.5 Å thick. No thicker one was run in DFT.

This is VASP's electrostatic energy of an electron, averaged over planes, on the slab's own zero. Each pair is a height above the slab's middle in Å and the energy in eV.

```
−20.45 4.013; −19.95 4.014; −19.45 4.014; −18.95 4.014; −18.45 4.015; −17.95 4.015; −17.45 4.014; −16.95 4.011; −16.45 4.002; −15.95 3.978; −15.45 3.918; −14.95 3.781; −14.45 3.482; −13.95 2.851; −13.45 1.423; −12.95 −0.629; −12.45 −1.930; −11.95 −3.210; −11.45 −3.574; −10.95 −1.336; −10.45 0.862; −9.95 0.159; −9.45 −1.617; −8.95 −3.032; −8.45 −2.761; −7.95 −1.773; −7.45 −3.127; −6.95 −4.820; −6.45 −2.602; −5.95 −1.620; −5.45 −1.834; −4.95 −1.804; −4.45 −1.921; −3.95 −1.947; −3.45 −1.591; −2.95 −2.509; −2.45 −5.074; −1.95 −3.677; −1.45 −1.688; −0.95 −1.768; −0.45 −1.969; 0.05 −1.837; 0.55 −1.971; 1.05 −1.693; 1.55 −1.818; 2.05 −4.207; 2.55 −4.777; 3.05 −2.128; 3.55 −1.617; 4.05 −1.989; 4.55 −1.865; 5.05 −1.834; 5.55 −1.798; 6.05 −1.658; 6.55 −3.069; 7.05 −4.837; 7.55 −2.634; 8.05 −1.893; 8.55 −2.928; 9.05 −2.885; 9.55 −1.281; 10.05 0.417; 10.55 0.686; 11.05 −1.869; 11.55 −3.691; 12.05 −2.985; 12.55 −1.742; 13.05 −0.291; 13.55 1.770; 14.05 3.002; 14.55 3.553; 15.05 3.815; 15.55 3.933; 16.05 3.984; 16.55 4.004; 17.05 4.012; 17.55 4.014; 18.05 4.015; 18.55 4.015; 19.05 4.014; 19.55 4.014; 20.05 4.014; 20.55 4.013
```

The vacuum level, read 1.5 Å from the cell's edge, is 4.014 eV. It changes by 0.001 eV over the next 0.7 Å inward.

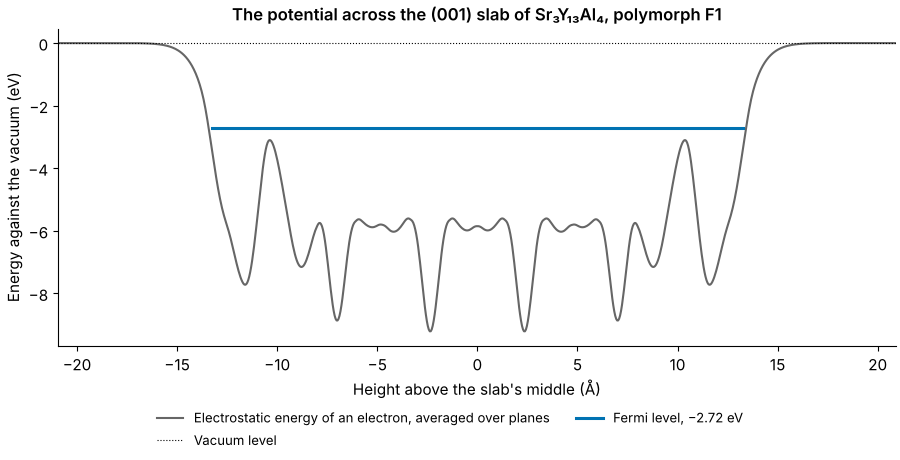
The potential across the (001) slab in r²SCAN+rVV10, with its Fermi level.

At each point of the relaxation the driver returned the mean vacuum level and the Fermi level, in eV.

| Point | Vacuum | Fermi level | Difference |
| --- | --- | --- | --- |
| 1 | 3.948 | 1.311 | 2.637 |
| 2 | 4.014 | 1.297 | 2.717 |

```
 E-fermi :   1.2972     XC(G=0):  -6.6302     alpha+bet : -6.3848
```

The slab's Fermi level is 1.297 eV, so its work function is 2.72 eV.

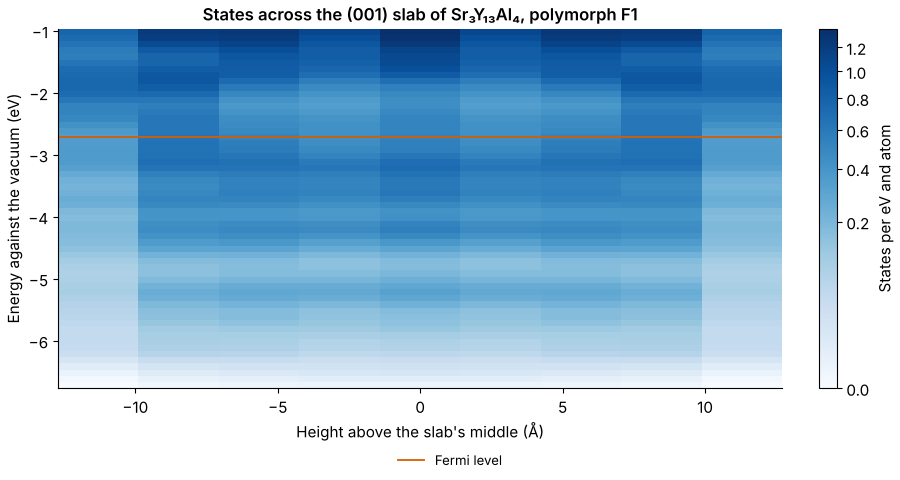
The density of states in slices across the (001) slab in r²SCAN+rVV10, counting only what lies within the atoms' spheres, with each atom shared between its two nearest slices. It comes from a 13×4×1 mesh with each level broadened by a Gaussian of 0.1 eV, so edges are blurred and a wide band can show false dips. The colour scale is stretched at its low end, so that faint states show.

## The (312) face

The slab has 80 atoms in 4 repeats of the crystal, and as cut is 8.6 Å thick. No thicker one was run in DFT.

This is VASP's electrostatic energy of an electron, averaged over planes, on the slab's own zero. Each pair is a height above the slab's middle in Å and the energy in eV.

```
−11.52 3.180; −11.02 3.180; −10.52 3.180; −10.02 3.180; −9.52 3.180; −9.02 3.178; −8.52 3.174; −8.02 3.163; −7.52 3.133; −7.02 3.053; −6.52 2.846; −6.02 2.330; −5.52 1.089; −5.02 −1.766; −4.52 −5.823; −4.02 −7.546; −3.52 −4.320; −3.02 −0.812; −2.52 −0.238; −2.02 −3.408; −1.52 −7.297; −1.02 −6.288; −0.52 −2.010; −0.02 0.115; 0.48 −1.726; 0.98 −5.985; 1.48 −7.441; 1.98 −3.758; 2.48 −0.369; 2.98 −0.635; 3.48 −3.982; 3.98 −7.445; 4.48 −6.114; 4.98 −2.062; 5.48 0.937; 5.98 2.266; 6.48 2.820; 6.98 3.043; 7.48 3.130; 7.98 3.162; 8.48 3.174; 8.98 3.178; 9.48 3.179; 9.98 3.180; 10.48 3.180; 10.98 3.180; 11.48 3.180
```

The vacuum level, read 1.5 Å from the cell's edge, is 3.180 eV. It changes by 0.000 eV over the next 0.7 Å inward.

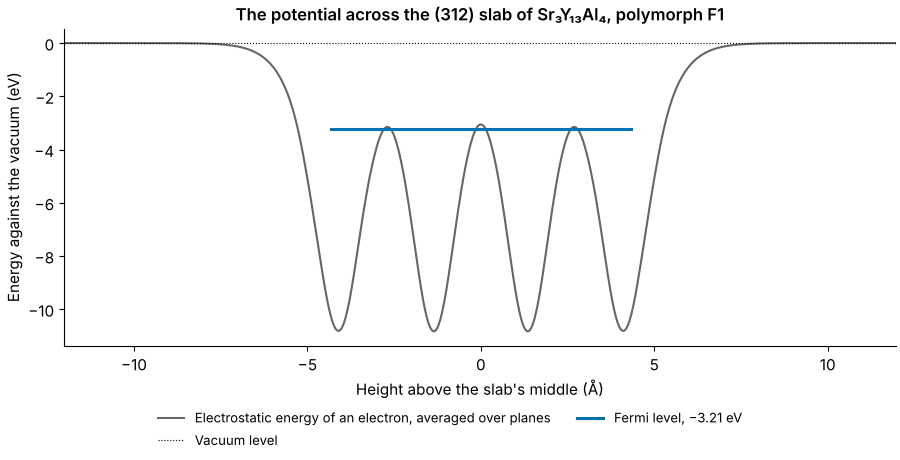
The potential across the (312) slab in r²SCAN+rVV10, with its Fermi level.

At each point of the relaxation the driver returned the mean vacuum level and the Fermi level, in eV.

| Point | Vacuum | Fermi level | Difference |
| --- | --- | --- | --- |
| 1 | 3.179 | −0.029 | 3.208 |
| 2 | 3.180 | −0.034 | 3.214 |

```
 E-fermi :  -0.0343     XC(G=0):  -5.2122     alpha+bet : -4.5564
```

The slab's Fermi level is −0.034 eV, so its work function is 3.21 eV.

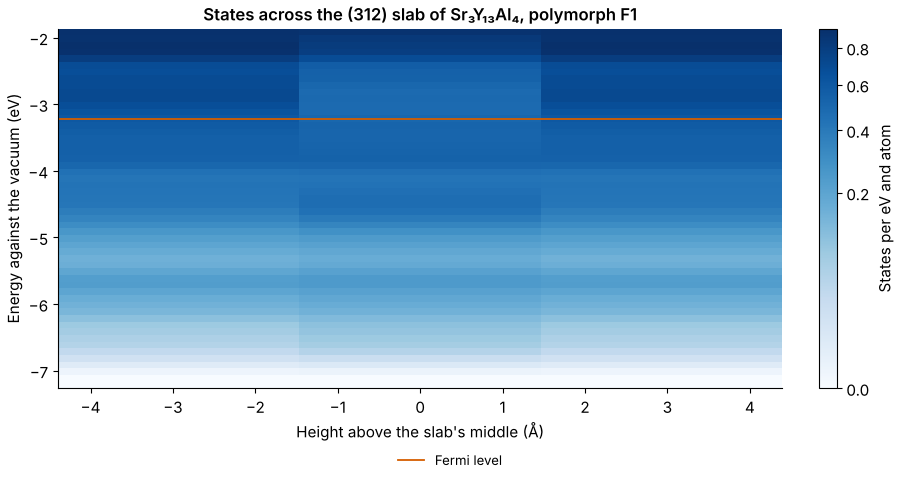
The density of states in slices across the (312) slab in r²SCAN+rVV10, counting only what lies within the atoms' spheres, with each atom shared between its two nearest slices. It comes from a 4×2×1 mesh with each level broadened by a Gaussian of 0.1 eV, so edges are blurred and a wide band can show false dips. The colour scale is stretched at its low end, so that faint states show.

## The (1 0 −1) face

The slab has 60 atoms in 3 repeats of the crystal, and as cut is 17.2 Å thick. No thicker one was run in DFT.

This is VASP's electrostatic energy of an electron, averaged over planes, on the slab's own zero. Each pair is a height above the slab's middle in Å and the energy in eV.

```
−15.82 3.679; −15.32 3.679; −14.82 3.679; −14.32 3.679; −13.82 3.678; −13.32 3.677; −12.82 3.675; −12.32 3.668; −11.82 3.651; −11.32 3.606; −10.82 3.491; −10.32 3.216; −9.82 2.587; −9.32 1.235; −8.82 −0.777; −8.32 −2.119; −7.82 −1.949; −7.32 −1.344; −6.82 −2.355; −6.32 −4.656; −5.82 −4.922; −5.32 −3.507; −4.82 −1.693; −4.32 −1.220; −3.82 −2.563; −3.32 −3.832; −2.82 −4.073; −2.32 −3.216; −1.82 −1.678; −1.32 −1.144; −0.82 −2.726; −0.32 −4.593; 0.18 −4.835; 0.68 −3.301; 1.18 −1.391; 1.68 −1.360; 2.18 −2.828; 2.68 −3.953; 3.18 −4.009; 3.68 −2.974; 4.18 −1.482; 4.68 −1.366; 5.18 −3.013; 5.68 −4.638; 6.18 −4.996; 6.68 −2.989; 7.18 −1.375; 7.68 −1.750; 8.18 −2.205; 8.68 −1.255; 9.18 0.736; 9.68 2.320; 10.18 3.098; 10.68 3.440; 11.18 3.585; 11.68 3.643; 12.18 3.665; 12.68 3.674; 13.18 3.677; 13.68 3.678; 14.18 3.678; 14.68 3.679; 15.18 3.679; 15.68 3.679
```

The vacuum level, read 1.5 Å from the cell's edge, is 3.679 eV. It changes by 0.001 eV over the next 0.7 Å inward.

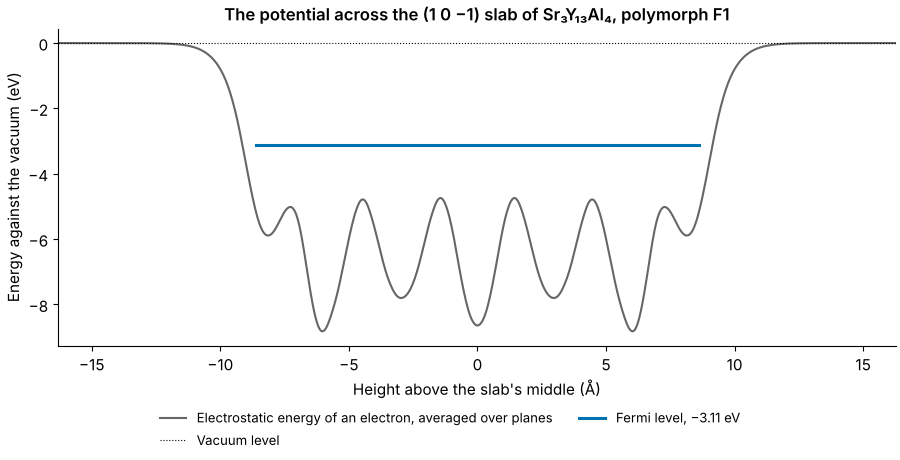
The potential across the (1 0 −1) slab in r²SCAN+rVV10, with its Fermi level.

At each point of the relaxation the driver returned the mean vacuum level and the Fermi level, in eV.

| Point | Vacuum | Fermi level | Difference |
| --- | --- | --- | --- |
| 1 | 3.685 | 0.557 | 3.128 |
| 2 | 3.679 | 0.573 | 3.106 |

```
 E-fermi :   0.5726     XC(G=0):  -5.9495     alpha+bet : -5.4569
```

The slab's Fermi level is 0.573 eV, so its work function is 3.11 eV.

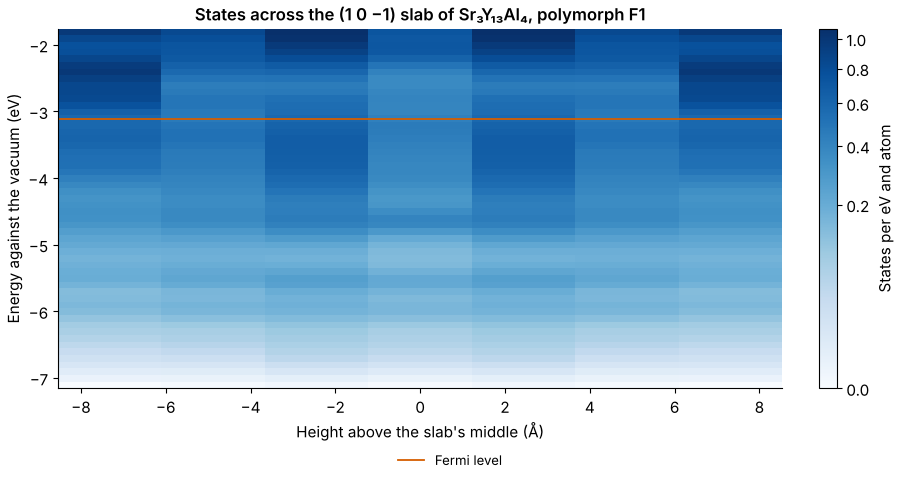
The density of states in slices across the (1 0 −1) slab in r²SCAN+rVV10, counting only what lies within the atoms' spheres, with each atom shared between its two nearest slices. It comes from a 9×2×1 mesh with each level broadened by a Gaussian of 0.1 eV, so edges are blurred and a wide band can show false dips. The colour scale is stretched at its low end, so that faint states show.

## Result and limits

In r²SCAN+rVV10 the work function is 2.72 eV on (001), 3.21 eV on (312) and 3.11 eV on (1 0 −1). The faces are clean and in vacuum. Water, adsorbates or another termination add dipoles, which would move these levels. Spin–orbit coupling is left out.

Further known sources of error: the slab's atoms that were held still.
